# Adsorption of small molecules: Ce2Zn3Te4F6, polymorph S1

The nominal charges in Ce2Zn3Te4F6 are Ce +4, Zn +2, Te -2 and F -1.

## Set-up

The slabs are cut from polymorph S1, as DFT relaxed it. Its indices are those of the surface energies.

The adsorption energy is E = E_both − E_slab − E_molecule, which is negative where the molecule binds. It bears on how the crystal takes to air, and on its use as a sensor or a catalyst.

The face is (−1 0 0), on its best cut. It is the upper side of the (100) slab, whose other side differs and isn't searched. It is in a slab of 60 atoms whose surface cell is 7.29 by 14.86 Å at 90.0°, with one molecule in it. The sites are searched in PET-MAD, an open machine-learned potential trained on r²SCAN, with the D3 dispersion correction added. In each try the molecule is turned at random, lowered at a random place until it touches, and relaxed together with 21 of the slab's atoms. Those over 4 Å under the top are held. So are the magnetic atoms and their nearest neighbours, out to 1.15 times each one's shortest distance, where PET-OMat had relaxed them, since PET-MAD has no spin. Any binding to them is therefore unsure, in either direction. Water is also started split, as OH and H. A molecule counts as split if its own bonds have changed. After each try the molecule is taken away and the face relaxed again. If that lies over 0.05 eV under the clean face, the molecule has also set off a change of the face, and E_slab is the changed face's energy. A try doesn't count if it gains over 6 eV, if it only swaps an H with the slab, or if the molecule or a piece of it ends over 4.5 Å from the slab.

## The search

PET-MAD returned −316.7696 eV for the clean slab, and the following for the molecules alone.

| Molecule | Energy (eV) | Bonds (Å) |
| --- | --- | --- |
| H₂O | −15.3019 | O–H 0.96, O–H 0.96 |
| CO₂ | −24.7570 | C–O 1.16, C–O 1.16 |
| CO | −16.0395 | O–C 1.13 |
| NH₃ | −20.7768 | N–H 1.01, N–H 1.01, N–H 1.01 |

### H₂O

The contacts are the shortest distance from each of the molecule's elements to the slab, and name the molecule's atom first. The height is its mean above the face's outermost atom.

| Started | Ended | Energy (eV) | E_slab (eV) | Adsorption energy (eV) | Its bonds (Å) | Closest contacts (Å) | Height (Å) | Face's largest move (Å) | Counts |
| --- | --- | --- | --- | --- | --- | --- | --- | --- | --- |
| whole | whole | −332.7999 | −316.7696 | −0.728 | O–H 0.96, O–H 0.97 | O–Zn 2.16, H–Zn 2.65 | 1.53 | 0.45 | yes |
| whole | whole | −332.7996 | −316.7696 | −0.728 | O–H 0.96, O–H 0.97 | O–Zn 2.16, H–Zn 2.66 | 1.57 | 0.46 | yes |
| whole | whole | −332.7984 | −316.7696 | −0.727 | O–H 0.96, O–H 0.97 | O–Zn 2.16, H–Zn 2.67 | 1.56 | 0.47 | yes |
| split | whole | −332.7961 | −316.7696 | −0.725 | O–H 0.96, O–H 0.97 | O–Zn 2.16, H–Zn 2.65 | 1.59 | 0.39 | yes |
| split | whole | −332.7663 | −316.7696 | −0.695 | O–H 0.96, O–H 0.97 | O–Zn 2.16, H–Zn 2.66 | 1.60 | 0.46 | yes |
| whole | whole | −332.7374 | −316.7696 | −0.666 | O–H 0.96, O–H 0.97 | O–Zn 2.16, H–Zn 2.71 | 1.68 | 0.49 | yes, though still falling |
| whole | whole | −332.7201 | −316.7696 | −0.649 | O–H 0.96, O–H 0.97 | O–Zn 2.18, H–Zn 2.67 | 1.45 | 0.46 | yes |
| whole | whole | −332.7117 | −316.7696 | −0.640 | O–H 0.96, O–H 0.97 | O–Zn 2.18, H–Zn 2.68 | 1.49 | 0.41 | yes |
| whole | whole | −332.6893 | −316.7696 | −0.618 | O–H 0.97, O–H 0.97 | O–Zn 2.20, H–Zn 2.66 | 1.41 | 0.44 | yes |
| whole | whole | −332.3231 | −316.7696 | −0.252 | O–H 0.96, O–H 0.96 | H–Te 2.85, O–Te 3.44 | 1.92 | 0.10 | yes |
| split | whole | −332.3162 | −316.7696 | −0.245 | O–H 0.96, O–H 0.96 | H–Te 2.83, O–Te 3.73 | 2.38 | 0.17 | yes, though still falling |
| whole | whole | −332.2957 | −316.7696 | −0.224 | O–H 0.96, O–H 0.96 | H–Te 3.03, O–Te 3.59 | 1.96 | 0.06 | yes |
| whole | whole | −332.2930 | −316.7696 | −0.221 | O–H 0.96, O–H 0.96 | H–Te 2.94, O–Zn 3.41 | 2.21 | 0.07 | yes |
| whole | whole | −332.2744 | −316.7696 | −0.203 | O–H 0.96, O–H 0.96 | H–Te 2.98, O–Te 3.77 | 2.73 | 0.07 | yes |
| whole | whole | −332.2522 | −316.7696 | −0.181 | O–H 0.96, O–H 0.96 | H–Te 2.91, O–Te 3.80 | 2.70 | 0.06 | yes |
| whole | whole | −332.2510 | −316.7696 | −0.179 | O–H 0.96, O–H 0.96 | H–Te 2.79, O–Te 3.71 | 3.01 | 0.07 | yes |
| whole | whole | −332.2317 | −316.7696 | −0.160 | O–H 0.96, O–H 0.96 | H–Te 2.84, O–Te 3.72 | 2.67 | 0.05 | yes |
| split | split | −331.3770 | −316.7696 | 0.695 | O–H 0.96 | H–Te 1.66, O–Zn 1.83 | 1.58 | 1.00 | yes |
| split | split | −331.2563 | −316.7696 | 0.815 | O–H 0.96 | H–Te 1.67, O–Zn 1.84 | 1.59 | 1.14 | yes |
| split | split | −331.1453 | −316.7696 | 0.926 | O–H 0.96 | H–Te 1.75, O–Zn 1.86 | 0.66 | 1.11 | yes |
| split | split | −331.1311 | −316.7696 | 0.940 | O–H 0.96 | H–Te 1.70, O–Zn 1.82 | 0.81 | 0.95 | yes |
| split | split | −331.0849 | −316.7696 | 0.987 | O–H 0.96 | H–Te 1.66, O–Zn 1.82 | 0.69 | 1.15 | yes |
| split | split | −330.7165 | −316.7696 | 1.355 | O–H 0.96 | H–Te 1.77, O–Zn 1.81 | 0.38 | 1.77 | yes |
| split | split | −330.4995 | −316.7696 | 1.572 | O–H 0.96 | H–Te 1.66, O–Zn 1.84 | 1.51 | 1.55 | yes |
| split | split | −330.4729 | −316.7696 | 1.599 | O–H 0.97 | H–Te 1.67, O–Te 2.01 | 1.16 | 0.95 | yes |
| split | split | −330.0793 | −316.7696 | 1.992 | O–H 0.97 | H–Te 1.73, O–Te 2.07 | −0.73 | 0.63 | yes |
| split | split | −329.5407 | −316.7696 | 2.531 | O–H 0.96 | H–Te 1.67, O–Te 2.08 | 1.19 | 1.12 | yes |
| split | split | −328.7239 | −316.7696 | 3.348 | O–H 0.97 | H–Te 1.75, O–Te 2.09 | 0.72 | 0.43 | yes |

### CO₂

| Started | Ended | Energy (eV) | E_slab (eV) | Adsorption energy (eV) | Its bonds (Å) | Closest contacts (Å) | Height (Å) | Face's largest move (Å) | Counts |
| --- | --- | --- | --- | --- | --- | --- | --- | --- | --- |
| whole | whole | −341.9787 | −316.7696 | −0.452 | C–O 1.16, C–O 1.17 | O–Zn 2.67, C–Zn 3.40 | 1.99 | 0.16 | yes |
| whole | whole | −341.9741 | −316.7696 | −0.447 | C–O 1.16, C–O 1.17 | O–Zn 2.79, C–Zn 3.52 | 1.99 | 0.19 | yes |
| whole | whole | −341.9434 | −316.7696 | −0.417 | C–O 1.16, C–O 1.17 | O–Zn 2.61, C–Zn 3.39 | 2.36 | 0.16 | yes |
| whole | whole | −341.9317 | −316.7696 | −0.405 | C–O 1.16, C–O 1.16 | C–Te 3.67, O–Te 3.68 | 2.28 | 0.06 | yes |
| whole | whole | −341.9170 | −316.7696 | −0.390 | C–O 1.16, C–O 1.17 | O–Zn 2.73, C–Zn 3.46 | 2.34 | 0.10 | yes |
| whole | whole | −341.9150 | −316.7696 | −0.388 | C–O 1.16, C–O 1.16 | O–Te 3.72, C–Te 3.74 | 2.39 | 0.09 | yes |
| whole | whole | −341.8778 | −316.7696 | −0.351 | C–O 1.16, C–O 1.16 | C–Te 3.66, O–Te 3.69 | 2.84 | 0.05 | yes |
| whole | whole | −341.8770 | −316.7696 | −0.350 | C–O 1.16, C–O 1.16 | C–Te 3.67, O–Te 3.78 | 2.85 | 0.04 | yes |
| whole | whole | −341.8710 | −316.7696 | −0.344 | C–O 1.16, C–O 1.16 | C–Te 3.67, O–Te 3.76 | 3.21 | 0.05 | yes |
| whole | whole | −341.8675 | −316.7696 | −0.341 | C–O 1.16, C–O 1.16 | C–Te 3.67, O–Te 3.75 | 2.98 | 0.05 | yes |
| whole | whole | −341.8653 | −316.7696 | −0.339 | C–O 1.16, C–O 1.16 | C–Te 3.71, O–Te 3.79 | 2.89 | 0.04 | yes |
| whole | whole | −341.8461 | −316.7696 | −0.319 | C–O 1.16, C–O 1.16 | O–Te 3.74, C–Te 4.07 | 2.67 | 0.04 | yes |
| whole | whole | −341.8410 | −316.7696 | −0.314 | C–O 1.16, C–O 1.16 | C–Te 3.80, O–Te 3.94 | 3.46 | 0.07 | yes |
| whole | whole | −341.8327 | −316.7696 | −0.306 | C–O 1.16, C–O 1.16 | C–Te 3.69, O–Te 3.76 | 3.43 | 0.07 | yes |

### CO

| Started | Ended | Energy (eV) | E_slab (eV) | Adsorption energy (eV) | Its bonds (Å) | Closest contacts (Å) | Height (Å) | Face's largest move (Å) | Counts |
| --- | --- | --- | --- | --- | --- | --- | --- | --- | --- |
| whole | whole | −333.2961 | −316.7696 | −0.487 | O–C 1.12 | C–Zn 2.10, O–Zn 3.22 | 2.11 | 0.41 | yes |
| whole | whole | −333.2947 | −316.7696 | −0.486 | O–C 1.12 | C–Zn 2.09, O–Zn 3.22 | 2.10 | 0.42 | yes |
| whole | whole | −333.2164 | −316.7696 | −0.407 | O–C 1.13 | C–Zn 2.11, O–Zn 3.23 | 2.05 | 0.41 | yes |
| whole | whole | −332.9744 | −316.7696 | −0.165 | O–C 1.13 | C–Te 3.78, O–Te 3.90 | 2.42 | 0.06 | yes |
| whole | whole | −332.9709 | −316.7696 | −0.162 | O–C 1.13 | O–Zn 3.18, C–Te 3.72 | 2.24 | 0.08 | yes |
| whole | whole | −332.9589 | −316.7696 | −0.150 | O–C 1.13 | C–Te 3.88, O–Te 3.98 | 2.53 | 0.07 | yes |
| whole | whole | −332.9588 | −316.7696 | −0.150 | O–C 1.13 | O–Zn 3.62, C–Te 3.85 | 2.36 | 0.06 | yes |
| whole | whole | −332.9570 | −316.7696 | −0.148 | O–C 1.13 | C–Te 3.90, O–Te 4.10 | 2.81 | 0.07 | yes |
| whole | whole | −332.9380 | −316.7696 | −0.129 | O–C 1.13 | C–Te 3.87, O–Te 4.04 | 3.31 | 0.04 | yes |
| whole | whole | −332.9272 | −316.7696 | −0.118 | O–C 1.13 | C–Te 3.90, O–Te 4.22 | 3.31 | 0.05 | yes |
| whole | whole | −332.9263 | −316.7696 | −0.117 | O–C 1.13 | C–Te 3.81, O–Te 4.07 | 3.19 | 0.06 | yes |
| whole | whole | −332.9180 | −316.7696 | −0.109 | O–C 1.13 | C–Te 3.86, O–Te 4.24 | 3.53 | 0.06 | yes |
| whole | whole | −332.9162 | −316.7696 | −0.107 | O–C 1.13 | C–Te 3.83, O–Te 3.95 | 3.14 | 0.05 | yes |
| whole | whole | −332.9099 | −316.7696 | −0.101 | O–C 1.13 | C–Te 3.80, O–Te 3.99 | 3.52 | 0.07 | yes |

### NH₃

| Started | Ended | Energy (eV) | E_slab (eV) | Adsorption energy (eV) | Its bonds (Å) | Closest contacts (Å) | Height (Å) | Face's largest move (Å) | Counts |
| --- | --- | --- | --- | --- | --- | --- | --- | --- | --- |
| whole | whole | −338.6970 | −316.7696 | −1.151 | N–H 1.01, N–H 1.01, N–H 1.02 | N–Zn 2.10, H–Zn 2.62 | 1.81 | 0.52 | yes |
| whole | whole | −338.6960 | −316.7696 | −1.150 | N–H 1.01, N–H 1.01, N–H 1.02 | N–Zn 2.10, H–Zn 2.62 | 1.81 | 0.54 | yes |
| whole | whole | −338.6955 | −316.7696 | −1.149 | N–H 1.01, N–H 1.01, N–H 1.02 | N–Zn 2.10, H–Zn 2.62 | 1.82 | 0.52 | yes |
| whole | whole | −338.6103 | −316.7696 | −1.064 | N–H 1.01, N–H 1.01, N–H 1.02 | N–Zn 2.11, H–Zn 2.64 | 1.73 | 0.55 | yes |
| whole | whole | −338.6091 | −316.7696 | −1.063 | N–H 1.01, N–H 1.01, N–H 1.02 | N–Zn 2.11, H–Zn 2.64 | 1.73 | 0.54 | yes |
| whole | whole | −338.5630 | −316.7696 | −1.017 | N–H 1.01, N–H 1.01, N–H 1.01 | N–Zn 2.13, H–Zn 2.66 | 1.77 | 0.54 | yes |
| whole | whole | −337.8215 | −316.7696 | −0.275 | N–H 1.01, N–H 1.01, N–H 1.01 | H–Te 3.27, N–Te 3.51 | 2.09 | 0.05 | yes |
| whole | whole | −337.8049 | −316.7696 | −0.258 | N–H 1.01, N–H 1.01, N–H 1.01 | H–Te 3.12, N–Te 3.48 | 2.38 | 0.09 | yes |
| whole | whole | −337.7850 | −316.7696 | −0.239 | N–H 1.01, N–H 1.01, N–H 1.01 | H–Te 3.36, N–Te 3.46 | 2.29 | 0.07 | yes |
| whole | whole | −337.7007 | −316.7696 | −0.154 | N–H 1.01, N–H 1.01, N–H 1.01 | H–Te 3.14, N–Te 3.76 | 3.12 | 0.05 | yes |
| whole | whole | −337.6952 | −316.7696 | −0.149 | N–H 1.01, N–H 1.01, N–H 1.01 | H–Te 3.35, N–Te 3.60 | 3.04 | 0.05 | yes |
| whole | whole | −337.6905 | −316.7696 | −0.144 | N–H 1.01, N–H 1.01, N–H 1.01 | H–Te 3.28, N–Te 3.74 | 3.21 | 0.05 | yes |
| whole | whole | −337.6895 | −316.7696 | −0.143 | N–H 1.01, N–H 1.01, N–H 1.01 | H–Te 3.28, N–Te 4.05 | 3.31 | 0.06 | yes |
| whole | whole | −337.6576 | −316.7696 | −0.111 | N–H 1.01, N–H 1.01, N–H 1.01 | H–Te 3.51, N–Te 4.02 | 3.09 | 0.06 | yes |

For the most strongly bound try, NH₃, E = −338.6970 − (−316.7696) − (−20.7768) = −1.151 eV. The whole search took 6 minutes on a machine with 60 CPU cores.

## Result

| Molecule | PET-MAD (eV) | Closest contacts (Å) |
| --- | --- | --- |
| NH₃ | −1.15 | N–Zn 2.10, H–Zn 2.62 |
| H₂O | −0.73 | O–Zn 2.16, H–Zn 2.65 |
| CO | −0.49 | C–Zn 2.10, O–Zn 3.22 |
| CO₂ | −0.45 | O–Zn 2.67, C–Zn 3.40 |
| H₂O, split | 0.69 | H–Te 1.66, O–Zn 1.83 |

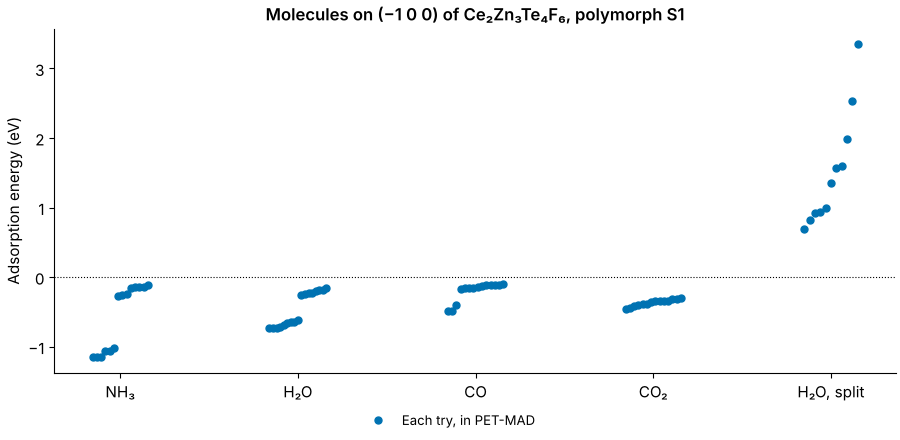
The adsorption energy at the end of each try that counts. Below zero the molecule is bound.

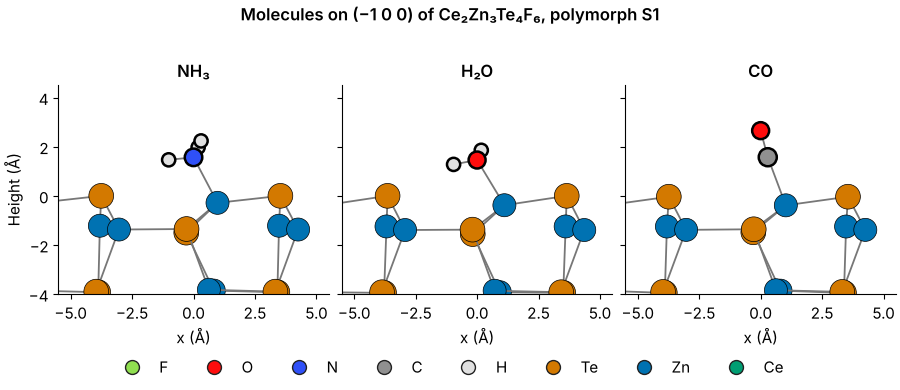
The geometries of the most strongly bound molecules in PET-MAD, seen along y, with a slice of the slab 7.2 Å deep. The molecule's atoms have heavy outlines and are drawn in front, and heights are from the face's outermost atom, which can lie outside the slice.

## Limits

These are static energies at 0 K for one molecule in each cell, with no zero-point energy or entropy. No barrier to splitting was calculated, and a search from random starts can miss the lowest site. Molecules with a spin, such as O₂, were left out, as PET-MAD has none. CO₂ was only started straight, and its lowest try stayed nearly so. Bent and bonded to the face, it might bind far more strongly. No try has a value in DFT, so these have no error bar.

## Warnings and later runs

These are from the report's output for this calculation, and apply here too.

PET-MAD usually overbinds CO₂. On other faces, DFT bound it more weakly in 95% of 257 checks, by a median of 0.15 eV, or 28%.
